# The search for the structures of K4CrIr2O8

The nominal charges in K4CrIr2O8 are K +1, Cr +4, Ir +4 and O -2. A search relaxed 30661 starts, in cells of up to 60 atoms, and found 3422 distinct states, numbered from the lowest. These energies come from a learned interatomic potential, not from DFT, and are for static structures at zero pressure. They are in meV per atom above the lowest state. A structure is given by its space group, its conventional cell in Å and degrees, and one atom of each site, with its Wyckoff position and fractional coordinates. Wave vectors and meshes refer to the primitive cell that was calculated, which isn't always the one printed. An atom's neighbours are those within 1.2 times the distance of its nearest, with each distance scaled by the two atoms' covalent radii, and any within the sum of those radii.

## The course of the search

Of the states, 30 lie within 5 meV/atom of the lowest, 121 within 10, 505 within 25, 1228 within 50 and 1941 within 100. After the first search, 3 more lineages each began from starts of their own, and then all were merged. Before the merger the first search ended at 0.0 meV/atom, and the others at 0.0, +2.7 and +2.7. No start reached the lowest state directly: it came from changing or reordering another. Within 50 meV/atom of it, starts reached 1228 states, 859 of them only once and 107 twice. By the Chao1 estimate about 3412 more in that range were missed.

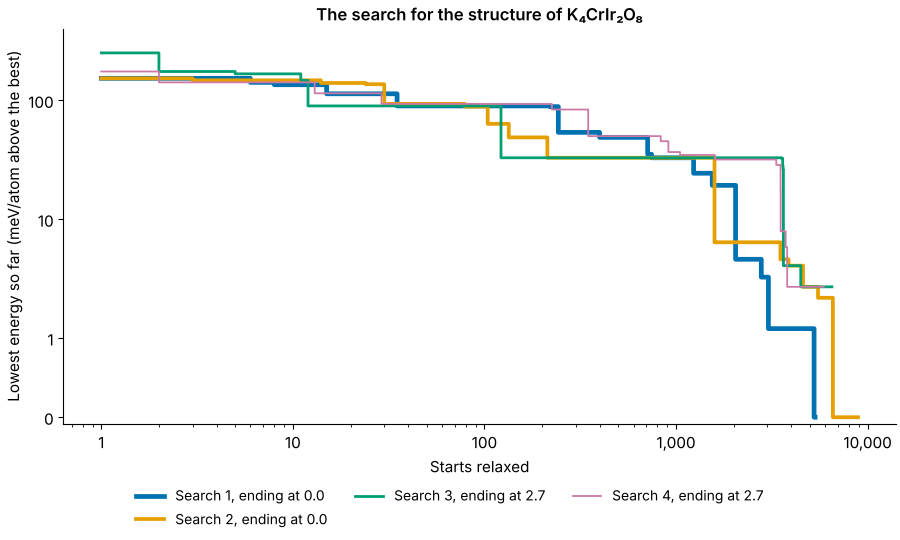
The lowest energy against the number of starts in 4 independent searches, which ended at 0.0, 0.0, 2.7 and 2.7 meV/atom above the lowest state. They were then merged, and 3,960 more starts, not shown, found nothing lower. The energy axis is linear up to 1 meV/atom and logarithmic above.

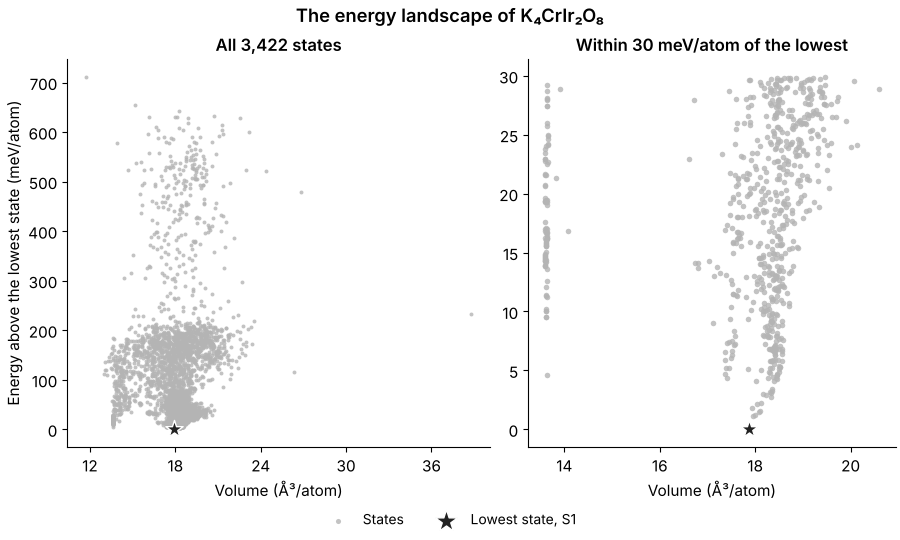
The energy and volume of the 3,422 states that the search relaxed fully, of which 665 lie within 30 meV/atom of the lowest. The lowest, S1, has space group C2/m and 17.87 Å³/atom. Only the lower starts were followed to the end, so high states are under-counted.

## The low-lying structures

S1, with 30 atoms in the cell that was calculated:
C2/m; a 10.797, b 9.513, c 10.448, α 90.0, β 92.3, γ 90.0
K 8j 0.402 0.219 0.852
K 4i 0.073 0.000 0.700
K 4i 0.651 0.000 0.718
Cr 4i 0.804 0.000 0.002
Ir 8j 0.362 0.241 0.502
O 8j 0.495 0.229 0.379
O 8j 0.253 0.246 0.645
O 4i 0.650 0.000 0.988
O 4i 0.861 0.000 0.858
O 8j 0.149 0.142 0.919
K has 6 or 7 O at 2.65–3.10 Å; Cr has 4 O at 1.65–1.66 Å; Ir has 4 O at 1.94–1.97 Å; Ir–Ir contacts of 2.42 Å.
Volume 17.87 Å³/atom. Energy 0.0 meV/atom.
By those neighbours, the K polyhedra share corners, edges and faces with one another and form sheets; no two Cr share an anion; the Ir polyhedra share edges with one another and form chains. All the bonds between cations and anions together form a three-dimensional network.

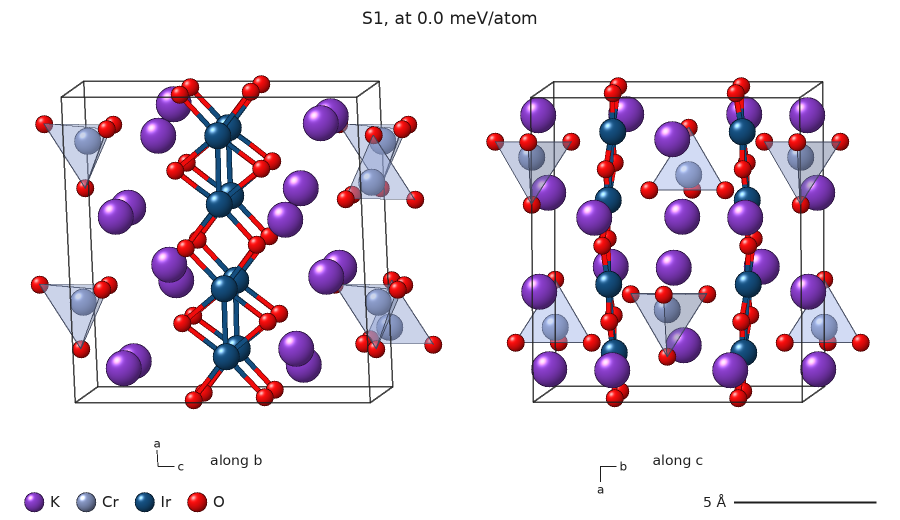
S1, at 0.0 meV/atom, seen along b (left) and along c (right), with its conventional cell outlined. Polyhedra are drawn round Cr, and the bonds of K are left out.

S2, with 60 atoms in the cell that was calculated:
P1; a 7.207, b 7.212, c 20.957, α 86.6, β 86.6, γ 83.0
K 0.213 0.784 0.824
K 0.052 0.621 0.677
K 0.313 0.321 0.899
K 0.097 0.106 0.609
K 0.523 0.531 0.602
K 0.613 0.060 0.677
K 0.730 0.738 0.894
K 0.776 0.221 0.824
K 0.329 0.901 0.325
K 0.158 0.732 0.177
K 0.422 0.432 0.401
K 0.226 0.234 0.107
K 0.638 0.647 0.105
K 0.724 0.167 0.177
K 0.846 0.856 0.395
K 0.892 0.338 0.325
Cr 0.219 0.227 0.751
Cr 0.612 0.620 0.750
Cr 0.336 0.345 0.252
Cr 0.729 0.738 0.252
Ir 0.074 0.600 0.502
Ir 0.465 0.974 0.001
Ir 0.965 0.473 0.001
Ir 0.591 0.084 0.502
Ir 0.225 0.766 0.000
Ir 0.351 0.878 0.500
Ir 0.869 0.360 0.500
Ir 0.758 0.233 0.000
O 0.733 0.201 0.562
O 0.953 0.470 0.574
O 0.433 0.724 0.711
O 0.538 0.546 0.823
O 0.874 0.364 0.928
O 0.093 0.640 0.940
O 0.067 0.075 0.744
O 0.398 0.124 0.791
O 0.632 0.101 0.940
O 0.356 0.882 0.928
O 0.116 0.406 0.791
O 0.292 0.301 0.679
O 0.462 0.962 0.574
O 0.193 0.742 0.562
O 0.764 0.772 0.758
O 0.715 0.442 0.711
O 0.860 0.332 0.074
O 0.080 0.616 0.060
O 0.552 0.844 0.212
O 0.653 0.662 0.324
O 0.750 0.219 0.441
O 0.990 0.489 0.429
O 0.184 0.194 0.245
O 0.515 0.241 0.292
O 0.480 0.000 0.429
O 0.210 0.759 0.441
O 0.232 0.524 0.292
O 0.410 0.419 0.180
O 0.607 0.088 0.060
O 0.323 0.869 0.074
O 0.881 0.890 0.261
O 0.834 0.561 0.212
K has 5 to 7 O at 2.60–3.18 Å (uncounted ones from 3.19); Cr has 4 O at 1.65–1.66 Å; Ir has 4 O at 1.94–1.97 Å; Ir–Ir contacts of 2.42 Å.
Volume 17.96 Å³/atom. Energy +1.2 meV/atom.
By those neighbours, the K polyhedra share corners, edges and faces with one another and form sheets; no two Cr share an anion; the Ir polyhedra share edges with one another and form chains. All the bonds between cations and anions together form a three-dimensional network.

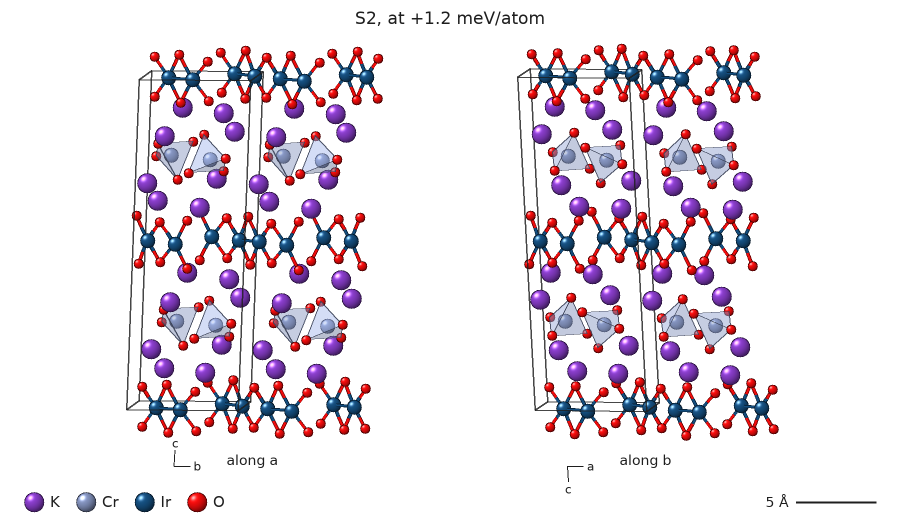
S2, at +1.2 meV/atom, seen along a (left) and along b (right), with its conventional cell outlined. Polyhedra are drawn round Cr, and the bonds of K are left out.

S3, with 30 atoms in the cell that was calculated:
C2/m; a 10.817, b 9.566, c 11.555, α 90.0, β 115.5, γ 90.0
K 8j 0.524 0.718 0.353
K 4i 0.800 0.500 0.795
K 4i 0.279 0.000 0.209
Cr 4i 0.698 0.000 0.496
Ir 8j 0.389 0.257 0.002
O 8j 0.930 0.760 0.854
O 8j 0.195 0.756 0.879
O 4i 0.657 0.500 0.520
O 4i 0.933 0.500 0.648
O 8j 0.691 0.859 0.575
K has 6 or 7 O at 2.65–3.09 Å; Cr has 4 O at 1.65–1.66 Å; Ir has 4 O at 1.94–1.97 Å; Ir–Ir contacts of 2.41 Å.
Volume 17.99 Å³/atom. Energy +1.2 meV/atom.
By those neighbours, the K polyhedra share corners, edges and faces with one another and form sheets; no two Cr share an anion; the Ir polyhedra share edges with one another and form chains. All the bonds between cations and anions together form a three-dimensional network.

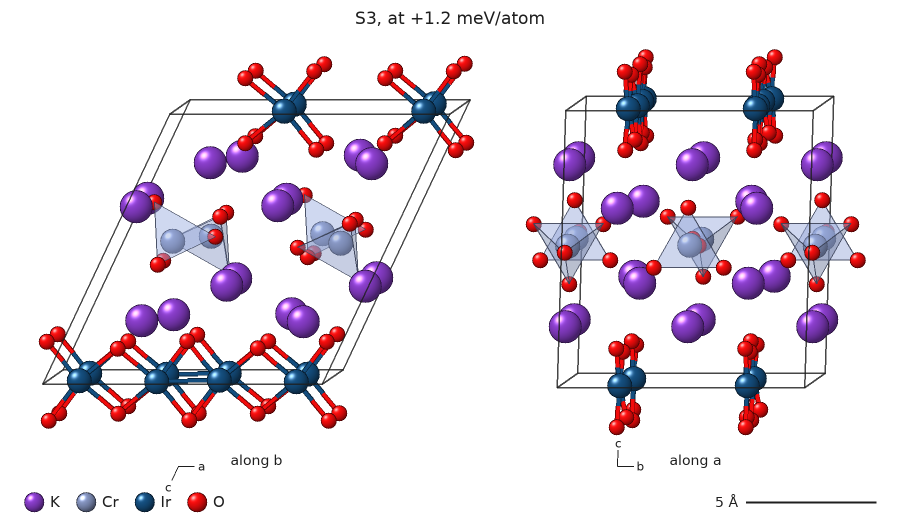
S3, at +1.2 meV/atom, seen along b (left) and along a (right), with its conventional cell outlined. Polyhedra are drawn round Cr, and the bonds of K are left out.

S4, with 60 atoms in the cell that was calculated:
P1; a 9.613, b 10.454, c 10.810, α 92.8, β 90.0, γ 90.0
K 0.223 0.147 0.622
K 0.222 0.853 0.395
K 0.994 0.297 0.938
K 0.994 0.702 0.079
K 0.785 0.147 0.605
K 0.784 0.852 0.412
K 0.004 0.286 0.355
K 0.004 0.713 0.661
K 0.719 0.147 0.105
K 0.720 0.852 0.912
K 0.509 0.298 0.438
K 0.510 0.702 0.579
K 0.281 0.147 0.122
K 0.282 0.853 0.894
K 0.499 0.285 0.856
K 0.500 0.714 0.161
Cr 0.997 0.998 0.204
Cr 0.998 0.001 0.812
Cr 0.507 0.998 0.704
Cr 0.506 0.001 0.312
Ir 0.246 0.498 0.620
Ir 0.245 0.502 0.396
Ir 0.763 0.497 0.647
Ir 0.763 0.502 0.370
Ir 0.741 0.498 0.147
Ir 0.741 0.502 0.870
Ir 0.258 0.498 0.120
Ir 0.258 0.502 0.896
O 0.239 0.646 0.517
O 0.253 0.380 0.753
O 0.239 0.353 0.499
O 0.252 0.619 0.263
O 0.998 0.014 0.358
O 0.999 0.143 0.147
O 0.999 0.986 0.659
O 0.999 0.857 0.869
O 0.777 0.620 0.514
O 0.756 0.354 0.754
O 0.777 0.379 0.502
O 0.756 0.645 0.262
O 0.138 0.081 0.858
O 0.857 0.079 0.860
O 0.137 0.919 0.158
O 0.857 0.920 0.157
O 0.727 0.620 0.014
O 0.748 0.354 0.254
O 0.727 0.379 0.002
O 0.748 0.645 0.762
O 0.506 0.013 0.857
O 0.505 0.143 0.647
O 0.505 0.986 0.159
O 0.505 0.857 0.369
O 0.265 0.646 0.017
O 0.251 0.380 0.253
O 0.265 0.353 0.999
O 0.252 0.619 0.763
O 0.647 0.079 0.360
O 0.366 0.081 0.358
O 0.647 0.920 0.656
O 0.367 0.919 0.658
K has 6 or 7 O at 2.60–3.11 Å; Cr has 4 O at 1.65–1.66 Å; Ir has 4 O at 1.94–1.97 Å; Ir–Ir contacts of 2.42 Å.
Volume 18.08 Å³/atom. Energy +1.5 meV/atom.
By those neighbours, the K polyhedra share corners, edges and faces with one another and form sheets; no two Cr share an anion; the Ir polyhedra share edges with one another and form chains. All the bonds between cations and anions together form a three-dimensional network.

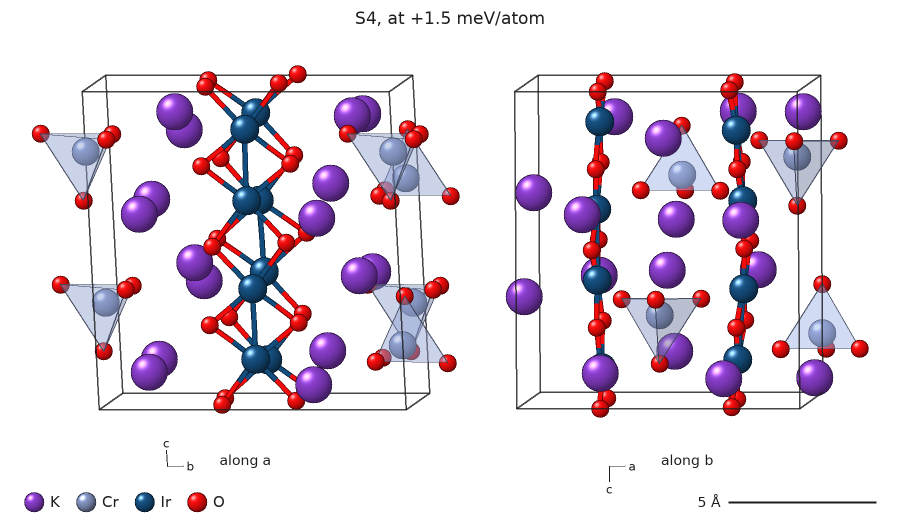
S4, at +1.5 meV/atom, seen along a (left) and along b (right), with its conventional cell outlined. Polyhedra are drawn round Cr, and the bonds of K are left out.

S5, with 60 atoms in the cell that was calculated:
C2/m; a 10.816, b 9.629, c 20.893, α 90.0, β 92.8, γ 90.0
K 8j 0.384 0.281 0.176
K 8j 0.596 0.280 0.323
K 4i 0.569 0.000 0.103
K 4i 0.849 0.000 0.393
K 4i 0.428 0.000 0.401
K 4i 0.154 0.000 0.107
Cr 4i 0.695 0.000 0.251
Cr 4i 0.303 0.000 0.252
Ir 8j 0.638 0.258 0.499
Ir 8j 0.388 0.259 0.001
O 8j 0.494 0.731 0.440
O 8j 0.746 0.254 0.427
O 8j 0.351 0.140 0.291
O 4i 0.358 0.000 0.180
O 8j 0.509 0.733 0.073
O 8j 0.255 0.750 0.060
O 4i 0.848 0.000 0.259
O 8j 0.649 0.860 0.211
O 4i 0.638 0.000 0.323
O 4i 0.150 0.000 0.245
K has 5 to 7 O at 2.60–3.15 Å (uncounted ones from 3.22); Cr has 4 O at 1.65–1.66 Å; Ir has 4 O at 1.94–1.97 Å; Ir–Ir contacts of 2.43 Å.
Volume 18.11 Å³/atom. Energy +1.6 meV/atom.
By those neighbours, the K polyhedra share corners, edges and faces with one another and form sheets; no two Cr share an anion; the Ir polyhedra share edges with one another and form chains. All the bonds between cations and anions together form a three-dimensional network.

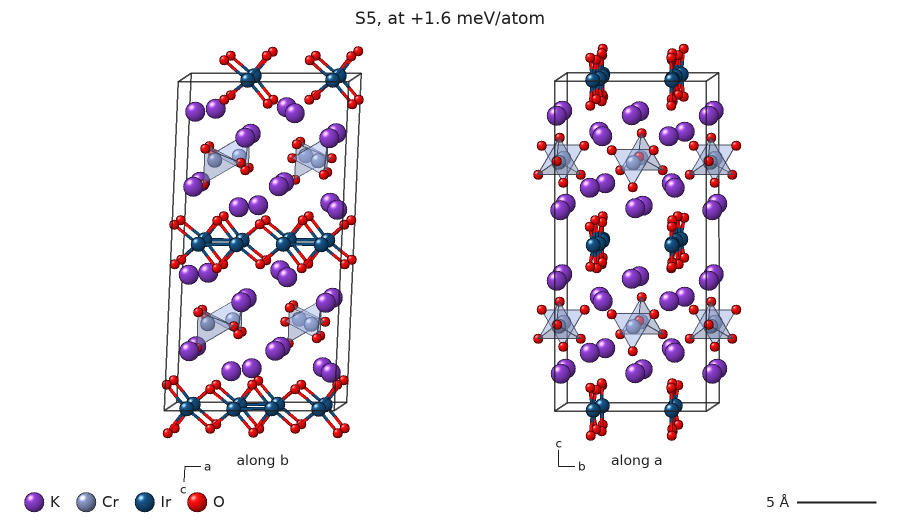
S5, at +1.6 meV/atom, seen along b (left) and along a (right), with its conventional cell outlined. Polyhedra are drawn round Cr, and the bonds of K are left out.

S6, with 30 atoms in the cell that was calculated:
P-1; a 5.424, b 8.780, c 11.564, α 102.3, β 91.1, γ 90.3
K 2i 0.781 0.115 0.899
K 2i 0.227 0.437 0.386
K 2i 0.232 0.421 0.865
K 2i 0.763 0.117 0.297
Cr 2i 0.346 0.269 0.102
Ir 2i 0.713 0.786 0.397
Ir 2i 0.266 0.791 0.395
O 2i 0.491 0.854 0.285
O 2i 0.985 0.838 0.302
O 2i 0.726 0.842 0.028
O 2i 0.773 0.808 0.792
O 2i 0.649 0.276 0.119
O 2i 0.995 0.730 0.486
O 2i 0.485 0.723 0.508
O 2i 0.246 0.448 0.110
K has 5 or 7 O at 2.56–3.18 Å (uncounted ones from 3.23); Cr has 4 O at 1.65–1.66 Å; Ir has 4 O at 1.94–1.97 Å; Ir–Ir contacts of 2.42 Å.
Volume 17.93 Å³/atom. Energy +1.8 meV/atom.
By those neighbours, the K polyhedra share corners and edges with one another and form a three-dimensional network; no two Cr share an anion; the Ir polyhedra share edges with one another and form chains. All the bonds between cations and anions together form a three-dimensional network.

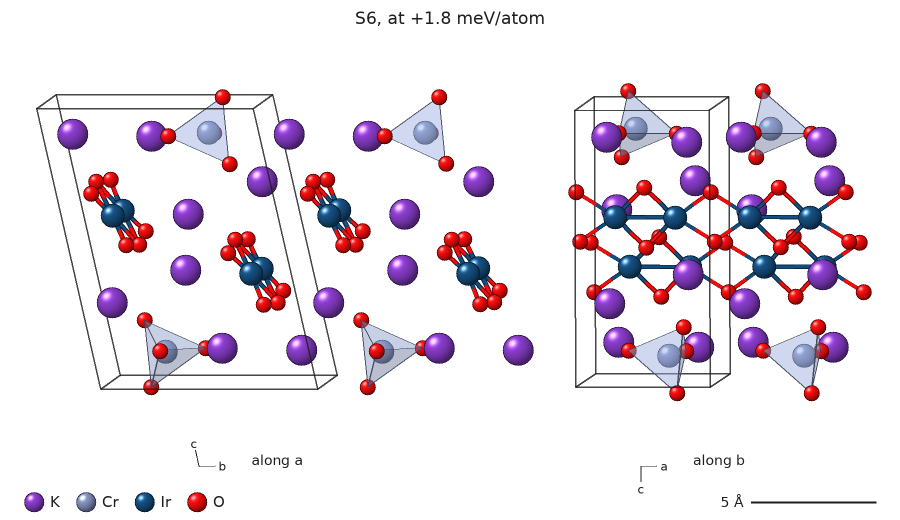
S6, at +1.8 meV/atom, seen along a (left) and along b (right), with its conventional cell outlined. Polyhedra are drawn round Cr, and the bonds of K are left out.

S7, with 30 atoms in the cell that was calculated:
Cm; a 10.807, b 9.578, c 10.655, α 90.0, β 101.2, γ 90.0
K 2a 0.944 0.500 0.758
K 2a 0.080 0.500 0.172
K 4b 0.143 0.783 0.618
K 4b 0.777 0.718 0.324
K 2a 0.357 0.500 0.760
K 2a 0.497 0.500 0.179
Cr 2a 0.021 0.500 0.467
Cr 2a 0.415 0.500 0.466
Ir 4b 0.958 0.749 0.970
Ir 4b 0.234 0.766 0.970
O 4b 0.818 0.268 0.823
O 4b 0.119 0.769 0.091
O 4b 0.874 0.741 0.115
O 4b 0.073 0.237 0.851
O 2a 0.112 0.500 0.612
O 4b 0.050 0.359 0.389
O 2a 0.872 0.500 0.483
O 2a 0.322 0.500 0.323
O 4b 0.889 0.860 0.546
O 2a 0.565 0.500 0.449
K has 5 to 7 O at 2.60–3.18 Å (uncounted ones from 3.21); Cr has 4 O at 1.65–1.66 Å; Ir has 4 O at 1.94–1.97 Å; Ir–Ir contacts of 2.42 Å.
Volume 18.03 Å³/atom. Energy +2.2 meV/atom.
By those neighbours, the K polyhedra share corners, edges and faces with one another and form sheets; no two Cr share an anion; the Ir polyhedra share edges with one another and form chains. All the bonds between cations and anions together form a three-dimensional network.

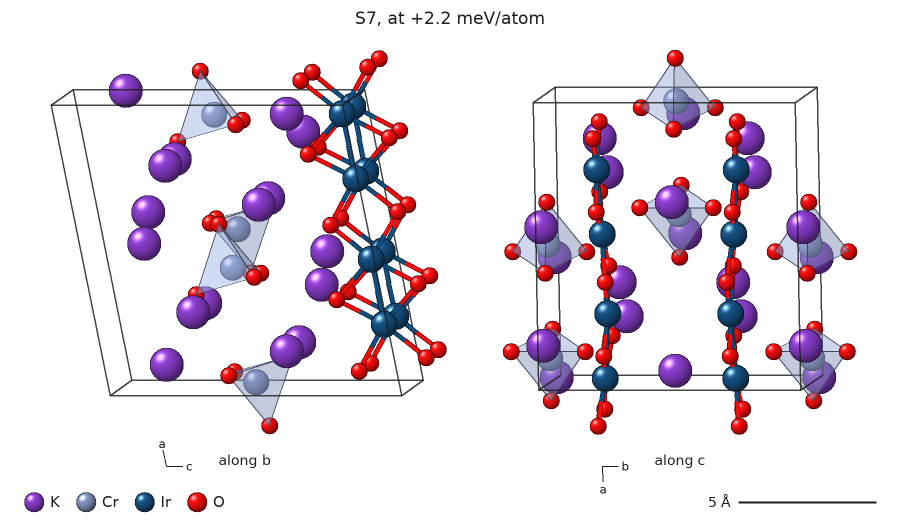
S7, at +2.2 meV/atom, seen along b (left) and along c (right), with its conventional cell outlined. Polyhedra are drawn round Cr, and the bonds of K are left out.

S8, with 60 atoms in the cell that was calculated:
Cm; a 10.825, b 9.634, c 20.922, α 90.0, β 94.7, γ 90.0
K 4b 0.255 0.280 0.573
K 4b 0.035 0.280 0.926
K 2a 0.941 0.500 0.648
K 2a 0.767 0.500 0.854
K 2a 0.522 0.500 0.647
K 2a 0.346 0.500 0.853
K 4b 0.871 0.280 0.073
K 4b 0.928 0.781 0.425
K 2a 0.557 0.500 0.148
K 2a 0.144 0.500 0.357
K 2a 0.135 0.500 0.142
K 2a 0.732 0.500 0.354
Cr 2a 0.255 0.500 0.000
Cr 2a 0.030 0.500 0.501
Cr 2a 0.635 0.500 0.502
Cr 2a 0.651 0.500 0.000
Ir 4b 0.757 0.755 0.749
Ir 4b 0.034 0.746 0.751
Ir 4b 0.874 0.252 0.249
Ir 4b 0.151 0.256 0.249
O 4b 0.905 0.744 0.810
O 4b 0.132 0.257 0.677
O 4b 0.887 0.757 0.690
O 4b 0.160 0.742 0.823
O 2a 0.484 0.500 0.509
O 2a 0.711 0.500 0.573
O 2a 0.803 0.500 0.992
O 2a 0.577 0.500 0.927
O 4b 0.992 0.360 0.540
O 4b 0.294 0.360 0.961
O 4b 0.022 0.259 0.309
O 4b 0.750 0.254 0.177
O 4b 0.002 0.263 0.188
O 4b 0.775 0.764 0.323
O 2a 0.104 0.500 0.007
O 2a 0.329 0.500 0.073
O 2a 0.182 0.500 0.494
O 2a 0.957 0.500 0.429
O 4b 0.114 0.860 0.039
O 4b 0.671 0.360 0.462
K has 5 to 7 O at 2.61–3.19 Å (uncounted ones from 3.24); Cr has 4 O at 1.65–1.66 Å; Ir has 4 O at 1.94–1.97 Å; Ir–Ir contacts of 2.41–2.42 Å.
Volume 18.12 Å³/atom. Energy +2.2 meV/atom.
By those neighbours, the K polyhedra share corners, edges and faces with one another and form sheets; no two Cr share an anion; the Ir polyhedra share edges with one another and form chains. All the bonds between cations and anions together form a three-dimensional network.

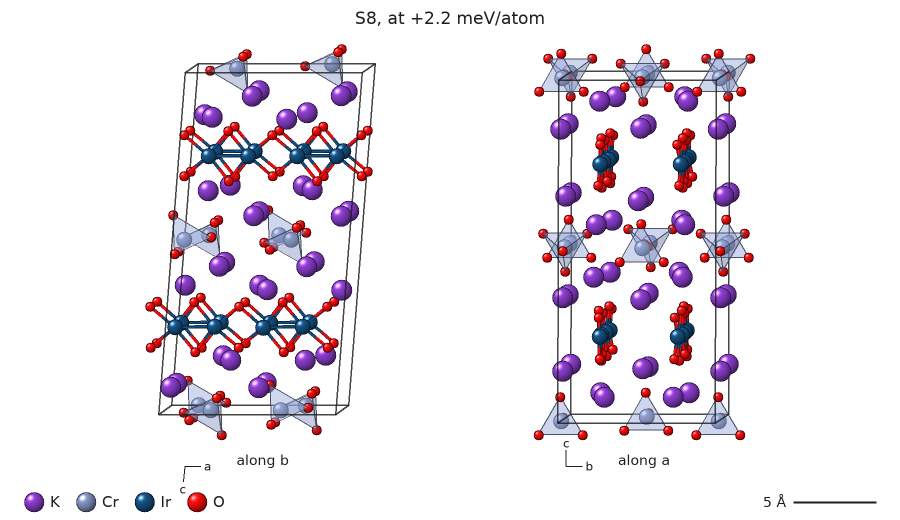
S8, at +2.2 meV/atom, seen along b (left) and along a (right), with its conventional cell outlined. Polyhedra are drawn round Cr, and the bonds of K are left out.

S9, with 30 atoms in the cell that was calculated:
P21/m; a 5.409, b 9.744, c 10.431, α 90.0, β 91.1, γ 90.0
K 4f 0.790 0.529 0.851
K 2e 0.237 0.750 0.690
K 2e 0.754 0.750 0.270
Cr 2e 0.375 0.750 0.997
Ir 4f 0.723 0.502 0.502
O 4f 0.500 0.491 0.354
O 4f 0.994 0.493 0.380
O 4f 0.725 0.389 0.079
O 2e 0.723 0.250 0.854
O 2e 0.680 0.750 0.999
K has 6 or 7 O at 2.64–3.14 Å; Cr has 4 O at 1.65 Å; Ir has 4 O at 1.94–1.96 Å; Ir–Ir contacts of 2.42 Å.
Volume 18.32 Å³/atom. Energy +2.7 meV/atom.
By those neighbours, the K polyhedra share corners and edges with one another and form sheets; no two Cr share an anion; the Ir polyhedra share edges with one another and form chains. All the bonds between cations and anions together form a three-dimensional network.

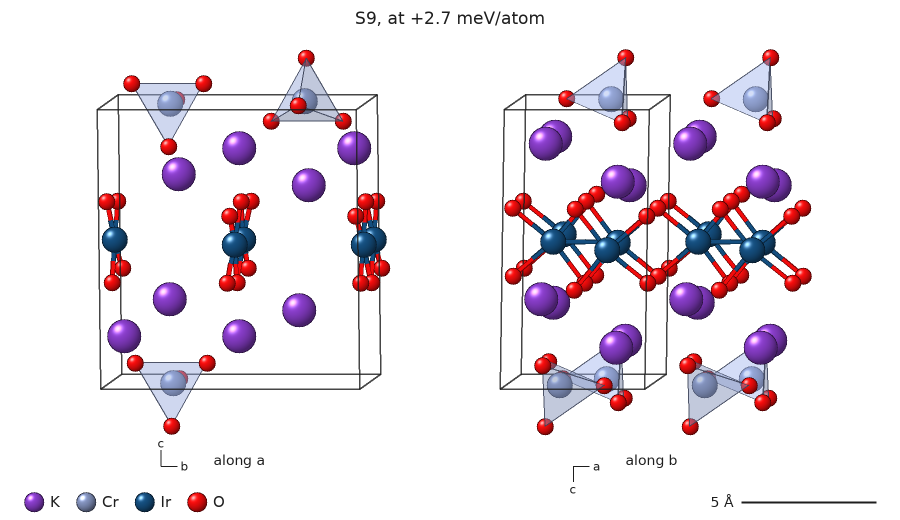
S9, at +2.7 meV/atom, seen along a (left) and along b (right), with its conventional cell outlined. Polyhedra are drawn round Cr, and the bonds of K are left out.

S10, with 30 atoms in the cell that was calculated:
Cm; a 10.828, b 9.696, c 10.924, α 90.0, β 107.6, γ 90.0
K 4b 0.198 0.279 0.660
K 2a 0.529 0.500 0.208
K 4b 0.909 0.721 0.365
K 2a 0.965 0.500 0.793
K 2a 0.117 0.500 0.226
K 2a 0.559 0.500 0.804
Cr 2a 0.347 0.500 0.511
Cr 2a 0.737 0.500 0.504
Ir 4b 0.053 0.258 0.011
Ir 4b 0.777 0.748 0.011
O 4b 0.879 0.261 0.893
O 4b 0.121 0.736 0.864
O 4b 0.209 0.751 0.156
O 4b 0.669 0.361 0.427
O 4b 0.952 0.735 0.133
O 2a 0.894 0.500 0.517
O 2a 0.722 0.500 0.650
O 2a 0.365 0.500 0.366
O 2a 0.190 0.500 0.497
O 4b 0.914 0.861 0.590
K has 5 to 7 O at 2.61–3.26 Å (uncounted ones from 3.23); Cr has 4 O at 1.65–1.66 Å; Ir has 4 O at 1.94–1.97 Å; Ir–Ir contacts of 2.42 Å.
Volume 18.22 Å³/atom. Energy +2.9 meV/atom.
By those neighbours, the K polyhedra share corners, edges and faces with one another and form sheets; no two Cr share an anion; the Ir polyhedra share edges with one another and form chains. All the bonds between cations and anions together form a three-dimensional network.

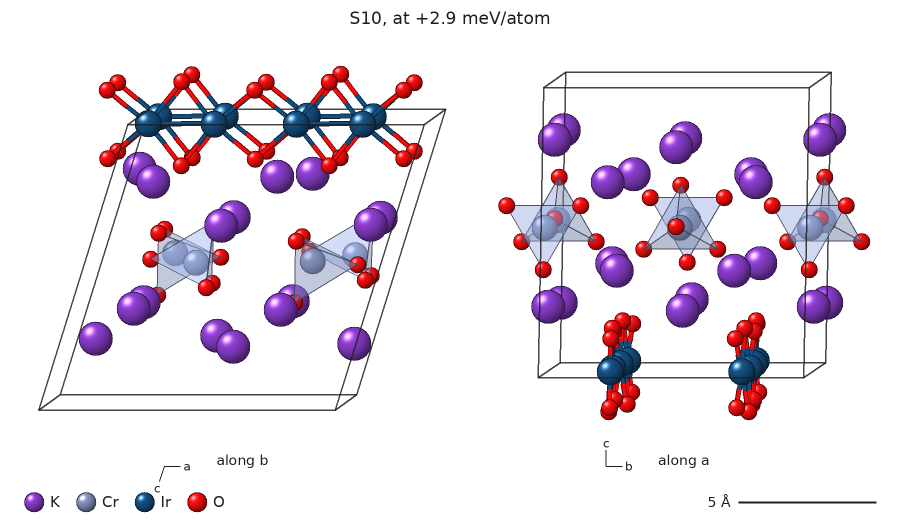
S10, at +2.9 meV/atom, seen along b (left) and along a (right), with its conventional cell outlined. Polyhedra are drawn round Cr, and the bonds of K are left out.

S11, with 30 atoms in the cell that was calculated:
C2/m; a 20.968, b 9.611, c 5.412, α 90.0, β 91.4, γ 90.0
K 8j 0.675 0.725 0.792
K 4i 0.592 0.500 0.241
K 4i 0.882 0.500 0.755
Cr 4i 0.745 0.500 0.377
Ir 8j 0.501 0.240 0.723
O 8j 0.927 0.741 0.499
O 8j 0.940 0.742 0.993
O 8j 0.793 0.859 0.723
O 4i 0.681 0.000 0.720
O 4i 0.746 0.500 0.682
K has 6 or 7 O at 2.65–3.16 Å; Cr has 4 O at 1.65 Å; Ir has 4 O at 1.94–1.97 Å; Ir–Ir contacts of 2.42 Å.
Volume 18.17 Å³/atom. Energy +3.0 meV/atom.
By those neighbours, the K polyhedra share corners and edges with one another and form sheets; no two Cr share an anion; the Ir polyhedra share edges with one another and form chains. All the bonds between cations and anions together form a three-dimensional network.

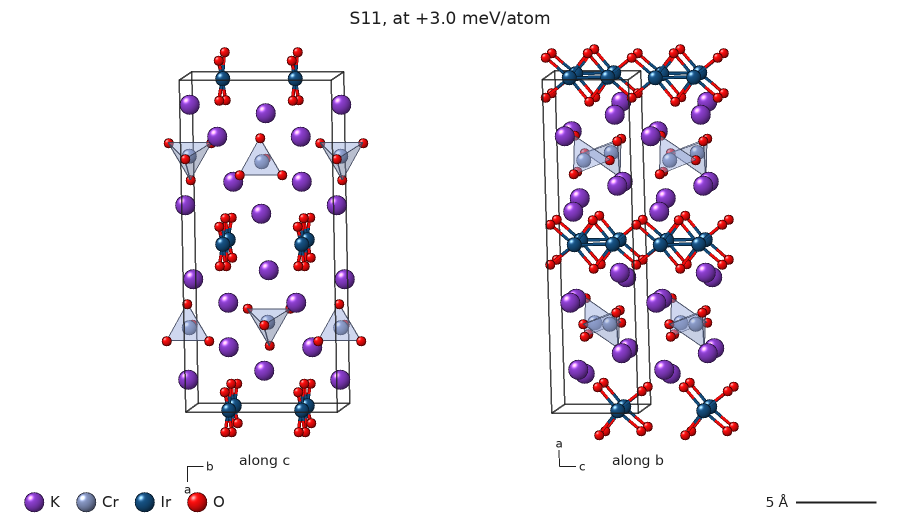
S11, at +3.0 meV/atom, seen along c (left) and along b (right), with its conventional cell outlined. Polyhedra are drawn round Cr, and the bonds of K are left out.

S12, with 30 atoms in the cell that was calculated:
C2/m; a 10.829, b 9.735, c 10.453, α 90.0, β 93.3, γ 90.0
K 8j 0.613 0.281 0.647
K 4i 0.846 0.000 0.790
K 4i 0.433 0.000 0.795
Cr 4i 0.304 0.000 0.500
Ir 8j 0.612 0.258 0.998
O 8j 0.510 0.266 0.146
O 8j 0.744 0.249 0.880
O 8j 0.350 0.139 0.580
O 4i 0.849 0.000 0.516
O 4i 0.640 0.000 0.644
K has 5 or 6 O at 2.61–2.87 Å; Cr has 4 O at 1.65–1.66 Å; Ir has 4 O at 1.94–1.96 Å; Ir–Ir contacts of 2.43 Å.
Volume 18.34 Å³/atom. Energy +3.1 meV/atom.
By those neighbours, the K polyhedra share corners and edges with one another and form sheets; no two Cr share an anion; the Ir polyhedra share edges with one another and form chains. All the bonds between cations and anions together form a three-dimensional network.

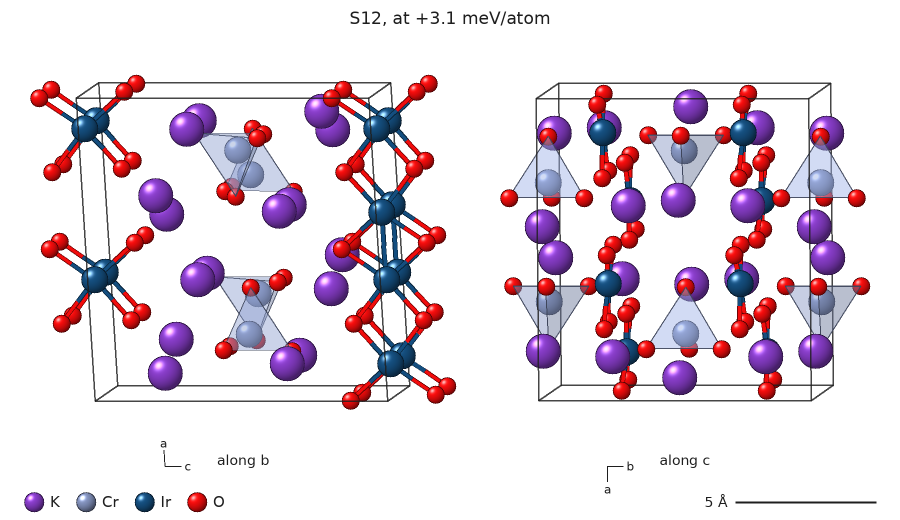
S12, at +3.1 meV/atom, seen along b (left) and along c (right), with its conventional cell outlined. Polyhedra are drawn round Cr, and the bonds of K are left out.

S13, with 60 atoms in the cell that was calculated:
P1; a 7.273, b 7.288, c 20.893, α 86.9, β 87.0, γ 83.9
K 0.942 0.505 0.826
K 0.763 0.324 0.680
K 0.436 0.438 0.898
K 0.804 0.806 0.609
K 0.223 0.225 0.603
K 0.322 0.765 0.680
K 0.023 0.026 0.898
K 0.502 0.945 0.826
K 0.312 0.876 0.326
K 0.125 0.688 0.178
K 0.811 0.814 0.396
K 0.190 0.192 0.105
K 0.602 0.604 0.105
K 0.685 0.127 0.178
K 0.401 0.404 0.399
K 0.872 0.315 0.326
Cr 0.927 0.929 0.751
Cr 0.321 0.323 0.751
Cr 0.301 0.304 0.252
Cr 0.696 0.699 0.252
Ir 0.790 0.296 0.503
Ir 0.426 0.927 0.001
Ir 0.924 0.428 0.001
Ir 0.294 0.793 0.503
Ir 0.200 0.704 0.003
Ir 0.062 0.577 0.503
Ir 0.575 0.065 0.503
Ir 0.702 0.202 0.003
O 0.435 0.911 0.564
O 0.667 0.175 0.575
O 0.143 0.423 0.712
O 0.249 0.252 0.824
O 0.808 0.337 0.929
O 0.071 0.575 0.942
O 0.775 0.777 0.744
O 0.102 0.828 0.791
O 0.572 0.074 0.942
O 0.334 0.810 0.929
O 0.825 0.104 0.790
O 0.999 0.001 0.679
O 0.172 0.670 0.575
O 0.909 0.437 0.564
O 0.473 0.475 0.758
O 0.421 0.146 0.712
O 0.818 0.294 0.075
O 0.053 0.557 0.062
O 0.521 0.801 0.213
O 0.623 0.626 0.324
O 0.447 0.932 0.444
O 0.704 0.181 0.429
O 0.150 0.153 0.245
O 0.477 0.202 0.292
O 0.178 0.707 0.429
O 0.929 0.450 0.444
O 0.199 0.479 0.292
O 0.375 0.378 0.180
O 0.554 0.056 0.062
O 0.291 0.821 0.075
O 0.848 0.850 0.260
O 0.798 0.524 0.213
K has 5 to 7 O at 2.61–3.24 Å (uncounted ones from 3.20); Cr has 4 O at 1.65–1.66 Å; Ir has 4 O at 1.94–1.97 Å; Ir–Ir contacts of 2.42 Å.
Volume 18.31 Å³/atom. Energy +3.2 meV/atom.
By those neighbours, the K polyhedra share corners, edges and faces with one another and form sheets; no two Cr share an anion; the Ir polyhedra share edges with one another and form chains. All the bonds between cations and anions together form a three-dimensional network.

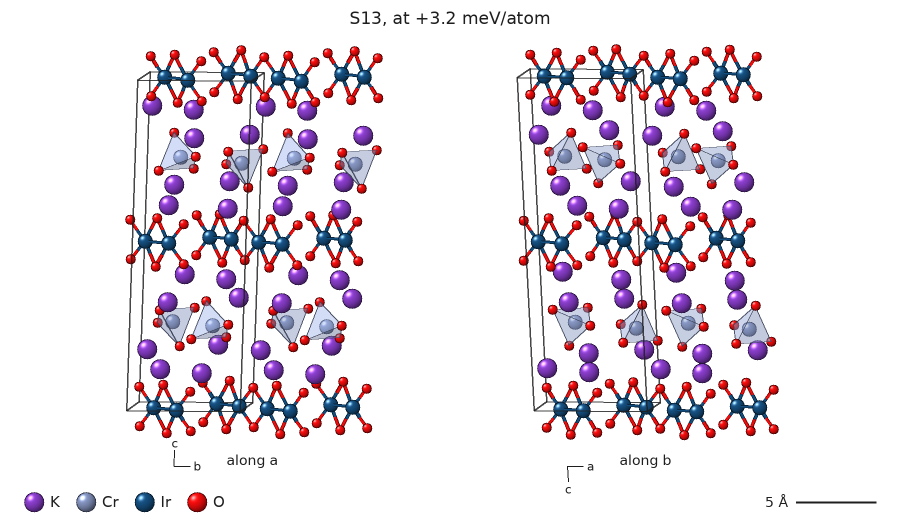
S13, at +3.2 meV/atom, seen along a (left) and along b (right), with its conventional cell outlined. Polyhedra are drawn round Cr, and the bonds of K are left out.

S14, with 30 atoms in the cell that was calculated:
P-1; a 7.274, b 7.300, c 11.466, α 71.9, β 72.1, γ 84.0
K 2i 0.257 0.821 0.647
K 2i 0.820 0.258 0.647
K 2i 0.302 0.302 0.204
K 2i 0.287 0.287 0.791
Cr 2i 0.697 0.697 0.503
Ir 2i 0.615 0.110 0.998
Ir 2i 0.110 0.615 0.998
O 2i 0.700 0.193 0.120
O 2i 0.950 0.425 0.146
O 2i 0.807 0.300 0.880
O 2i 0.575 0.050 0.854
O 2i 0.158 0.159 0.480
O 2i 0.432 0.431 0.353
O 2i 0.552 0.829 0.423
O 2i 0.829 0.553 0.424
K has 5 or 6 O at 2.61–2.89 Å; Cr has 4 O at 1.65–1.66 Å; Ir has 4 O at 1.94–1.95 Å; Ir–Ir contacts of 2.42 Å.
Volume 18.35 Å³/atom. Energy +3.3 meV/atom.
By those neighbours, the K polyhedra share corners and edges with one another and form sheets; no two Cr share an anion; the Ir polyhedra share edges with one another and form chains. All the bonds between cations and anions together form a three-dimensional network.

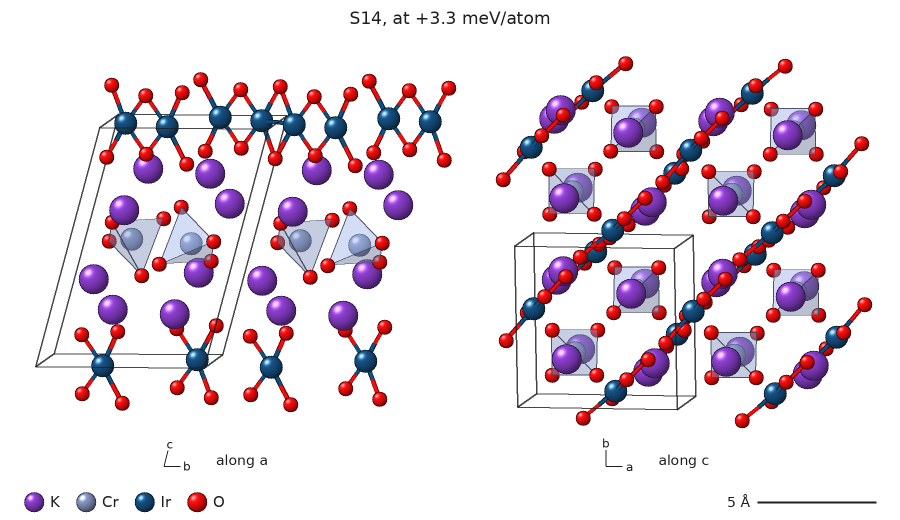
S14, at +3.3 meV/atom, seen along a (left) and along c (right), with its conventional cell outlined. Polyhedra are drawn round Cr, and the bonds of K are left out.

S15, with 60 atoms in the cell that was calculated:
P1; a 5.409, b 14.274, c 14.307, α 86.0, β 89.0, γ 88.5
K 0.260 0.110 0.245
K 0.819 0.918 0.275
K 0.294 0.978 0.836
K 0.848 0.009 0.644
K 0.265 0.887 0.467
K 0.819 0.689 0.545
K 0.294 0.207 0.567
K 0.308 0.478 0.336
K 0.293 0.610 0.746
K 0.806 0.418 0.775
K 0.820 0.286 0.366
K 0.850 0.507 0.145
K 0.264 0.389 0.966
K 0.810 0.188 0.044
K 0.853 0.786 0.866
K 0.304 0.708 0.067
Cr 0.673 0.071 0.429
Cr 0.439 0.825 0.682
Cr 0.684 0.571 0.931
Cr 0.430 0.324 0.181
Ir 0.778 0.196 0.805
Ir 0.280 0.448 0.558
Ir 0.336 0.700 0.306
Ir 0.334 0.948 0.057
Ir 0.783 0.696 0.305
Ir 0.780 0.948 0.053
Ir 0.331 0.200 0.806
Ir 0.833 0.448 0.554
O 0.557 0.121 0.737
O 0.071 0.378 0.479
O 0.049 0.005 0.119
O 0.051 0.762 0.362
O 0.774 0.102 0.322
O 0.331 0.294 0.288
O 0.745 0.825 0.682
O 0.766 0.145 0.503
O 0.557 0.775 0.374
O 0.554 0.016 0.133
O 0.063 0.135 0.749
O 0.562 0.392 0.492
O 0.778 0.963 0.461
O 0.347 0.751 0.608
O 0.368 0.071 0.429
O 0.335 0.933 0.650
O 0.562 0.620 0.238
O 0.559 0.880 0.978
O 0.551 0.504 0.620
O 0.046 0.262 0.862
O 0.783 0.602 0.823
O 0.339 0.794 0.789
O 0.735 0.322 0.180
O 0.782 0.645 0.005
O 0.552 0.275 0.874
O 0.042 0.518 0.632
O 0.068 0.634 0.250
O 0.065 0.891 0.992
O 0.783 0.463 0.961
O 0.332 0.251 0.107
O 0.379 0.574 0.931
O 0.331 0.433 0.150
K has 6 or 7 O at 2.59–3.18 Å; Cr has 4 O at 1.65 Å; Ir has 4 O at 1.94–1.97 Å; Ir–Ir contacts of 2.42 Å.
Volume 18.36 Å³/atom. Energy +3.4 meV/atom.
By those neighbours, the K polyhedra share corners and edges with one another and form sheets; no two Cr share an anion; the Ir polyhedra share edges with one another and form chains. All the bonds between cations and anions together form a three-dimensional network.

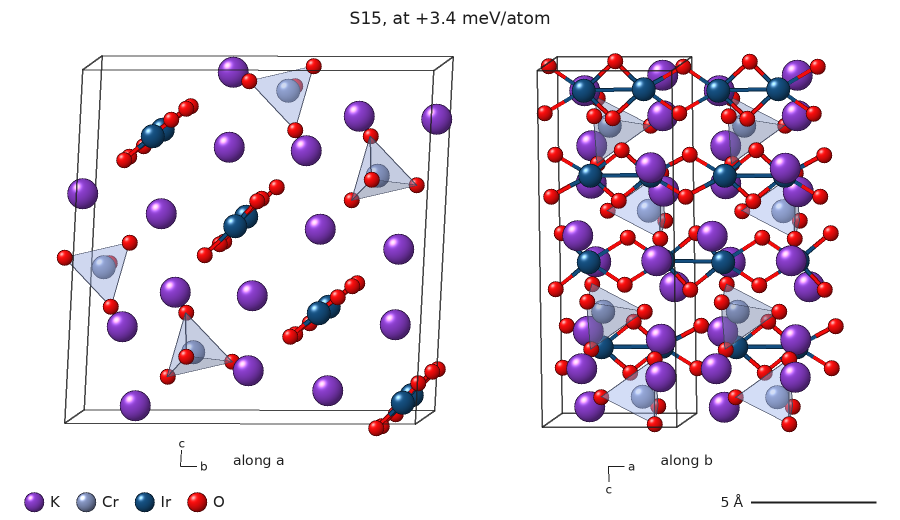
S15, at +3.4 meV/atom, seen along a (left) and along b (right), with its conventional cell outlined. Polyhedra are drawn round Cr, and the bonds of K are left out.

S16, with 30 atoms in the cell that was calculated:
P-1; a 5.409, b 9.757, c 10.467, α 90.3, β 92.3, γ 91.0
K 2i 0.795 0.030 0.351
K 2i 0.252 0.250 0.190
K 2i 0.230 0.527 0.648
K 2i 0.236 0.755 0.229
Cr 2i 0.381 0.247 0.498
Ir 2i 0.224 0.502 0.998
Ir 2i 0.276 0.998 0.998
O 2i 0.493 0.509 0.881
O 2i 0.495 0.990 0.855
O 2i 0.011 0.008 0.120
O 2i 0.017 0.493 0.146
O 2i 0.278 0.108 0.421
O 2i 0.313 0.751 0.500
O 2i 0.289 0.248 0.646
O 2i 0.282 0.385 0.421
K has 6 or 7 O at 2.59–3.21 Å; Cr has 4 O at 1.65 Å; Ir has 4 O at 1.94–1.97 Å; Ir–Ir contacts of 2.42–2.43 Å.
Volume 18.40 Å³/atom. Energy +4.1 meV/atom.
By those neighbours, the K polyhedra share corners and edges with one another and form sheets; no two Cr share an anion; the Ir polyhedra share edges with one another and form chains. All the bonds between cations and anions together form a three-dimensional network.

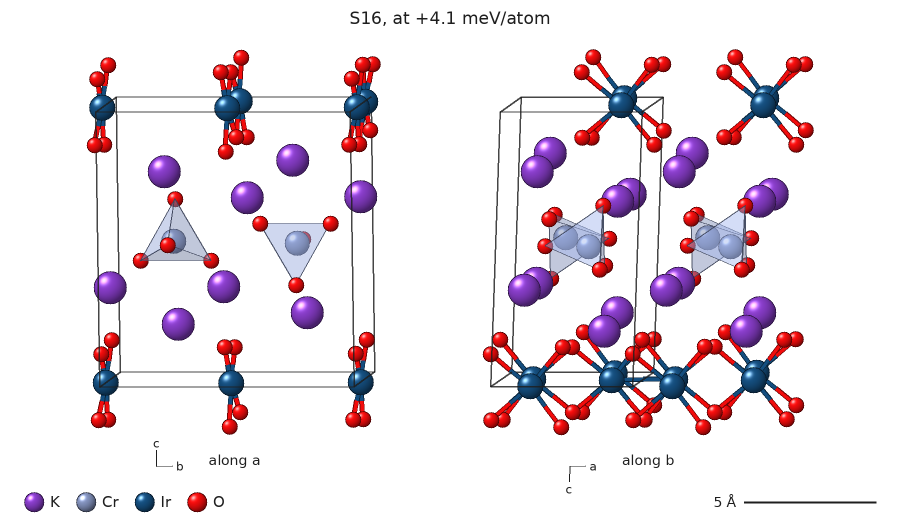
S16, at +4.1 meV/atom, seen along a (left) and along b (right), with its conventional cell outlined. Polyhedra are drawn round Cr, and the bonds of K are left out.

S17, with 30 atoms in the cell that was calculated:
P1; a 5.423, b 8.776, c 11.617, α 78.0, β 89.5, γ 89.9
K 0.223 0.113 0.101
K 0.729 0.437 0.612
K 0.721 0.420 0.135
K 0.223 0.578 0.864
K 0.213 0.118 0.702
K 0.740 0.884 0.897
K 0.738 0.881 0.297
K 0.201 0.562 0.387
Cr 0.804 0.270 0.896
Cr 0.307 0.729 0.103
Ir 0.255 0.785 0.602
Ir 0.690 0.213 0.396
Ir 0.702 0.791 0.605
Ir 0.243 0.208 0.394
O 0.471 0.852 0.716
O 0.978 0.838 0.697
O 0.238 0.839 0.974
O 0.187 0.805 0.209
O 0.475 0.146 0.283
O 0.967 0.161 0.302
O 0.705 0.450 0.888
O 0.735 0.159 0.025
O 0.977 0.731 0.514
O 0.488 0.722 0.492
O 0.108 0.276 0.881
O 0.691 0.193 0.790
O 0.967 0.269 0.485
O 0.455 0.277 0.506
O 0.610 0.724 0.117
O 0.209 0.548 0.110
K has 5 to 7 O at 2.54–3.12 Å; Cr has 4 O at 1.65–1.66 Å; Ir has 4 O at 1.94–1.97 Å; Ir–Ir contacts of 2.42 Å.
Volume 18.03 Å³/atom. Energy +4.1 meV/atom.
By those neighbours, the K polyhedra share corners and edges with one another and form a three-dimensional network; no two Cr share an anion; the Ir polyhedra share edges with one another and form chains. All the bonds between cations and anions together form a three-dimensional network.

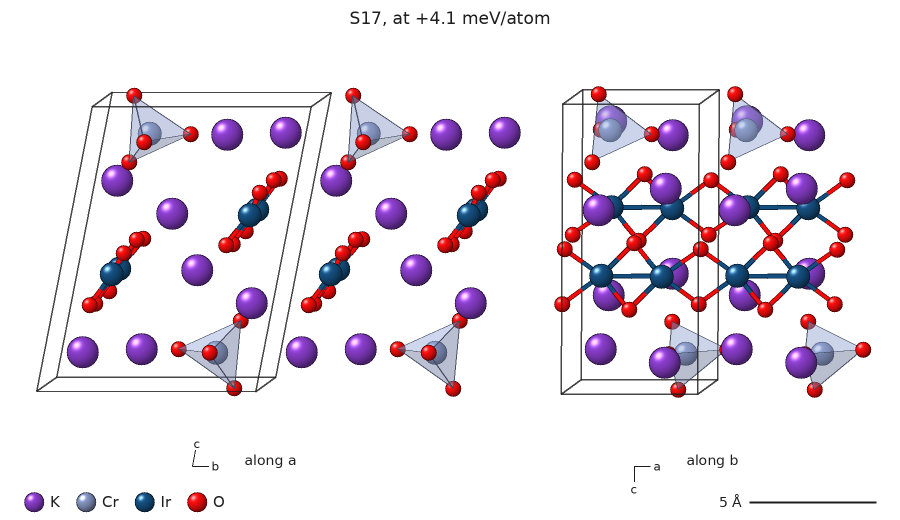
S17, at +4.1 meV/atom, seen along a (left) and along b (right), with its conventional cell outlined. Polyhedra are drawn round Cr, and the bonds of K are left out.

S18, with 60 atoms in the cell that was calculated:
P1; a 5.408, b 9.837, c 20.806, α 90.0, β 90.2, γ 90.0
K 0.754 0.750 0.866
K 0.759 0.532 0.576
K 0.211 0.471 0.927
K 0.760 0.250 0.845
K 0.281 0.250 0.633
K 0.211 0.029 0.927
K 0.760 0.969 0.576
K 0.219 0.750 0.656
K 0.768 0.751 0.368
K 0.800 0.529 0.074
K 0.257 0.470 0.425
K 0.768 0.251 0.344
K 0.258 0.251 0.136
K 0.258 0.032 0.425
K 0.800 0.972 0.074
K 0.252 0.751 0.156
Cr 0.352 0.751 0.502
Cr 0.631 0.251 0.000
Cr 0.380 0.750 0.001
Cr 0.867 0.250 0.500
Ir 0.706 0.502 0.750
Ir 0.260 0.499 0.752
Ir 0.708 0.998 0.750
Ir 0.261 0.002 0.752
Ir 0.751 0.504 0.249
Ir 0.304 0.500 0.251
Ir 0.751 0.998 0.249
Ir 0.304 0.002 0.251
O 0.490 0.488 0.824
O 0.983 0.492 0.811
O 0.984 0.513 0.691
O 0.477 0.511 0.678
O 0.478 0.990 0.678
O 0.985 0.988 0.691
O 0.984 0.008 0.811
O 0.491 0.012 0.824
O 0.255 0.613 0.540
O 0.277 0.750 0.927
O 0.728 0.388 0.961
O 0.326 0.250 0.000
O 0.728 0.113 0.962
O 0.772 0.250 0.575
O 0.256 0.888 0.540
O 0.657 0.750 0.502
O 0.534 0.494 0.324
O 0.027 0.491 0.310
O 0.028 0.508 0.190
O 0.521 0.513 0.177
O 0.521 0.989 0.177
O 0.028 0.994 0.190
O 0.027 0.011 0.310
O 0.535 0.008 0.323
O 0.283 0.613 0.040
O 0.254 0.751 0.427
O 0.770 0.388 0.462
O 0.172 0.251 0.500
O 0.771 0.113 0.462
O 0.735 0.251 0.074
O 0.283 0.888 0.040
O 0.686 0.750 0.001
K has 6 or 7 O at 2.61–3.28 Å; Cr has 4 O at 1.65 Å; Ir has 4 O at 1.94–1.97 Å; Ir–Ir contacts of 2.42 Å.
Volume 18.45 Å³/atom. Energy +4.3 meV/atom.
By those neighbours, the K polyhedra share corners and edges with one another and form sheets; no two Cr share an anion; the Ir polyhedra share edges with one another and form chains. All the bonds between cations and anions together form a three-dimensional network.

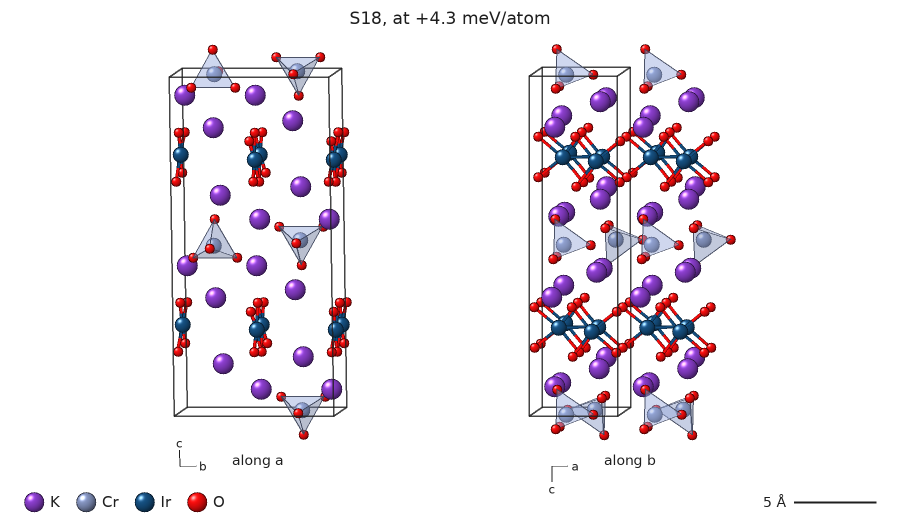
S18, at +4.3 meV/atom, seen along a (left) and along b (right), with its conventional cell outlined. Polyhedra are drawn round Cr, and the bonds of K are left out.

S19, with 60 atoms in the cell that was calculated:
P-1; a 5.407, b 9.778, c 20.942, α 90.1, β 92.8, γ 90.5
K 2i 0.768 0.530 0.676
K 2i 0.265 0.750 0.595
K 2i 0.746 0.250 0.905
K 2i 0.226 0.027 0.824
K 2i 0.771 0.972 0.676
K 2i 0.226 0.252 0.615
K 2i 0.199 0.471 0.824
K 2i 0.761 0.746 0.886
Cr 2i 0.374 0.749 0.749
Cr 2i 0.612 0.251 0.751
Ir 2i 0.224 0.002 0.999
Ir 2i 0.276 0.498 0.999
Ir 2i 0.776 0.998 0.501
Ir 2i 0.777 0.502 0.501
O 2i 0.491 0.009 0.940
O 2i 0.492 0.490 0.927
O 2i 0.019 0.508 0.573
O 2i 0.018 0.991 0.573
O 2i 0.272 0.610 0.711
O 2i 0.716 0.390 0.789
O 2i 0.306 0.250 0.751
O 2i 0.282 0.749 0.823
O 2i 0.510 0.990 0.560
O 2i 0.510 0.510 0.560
O 2i 0.981 0.007 0.927
O 2i 0.988 0.492 0.940
O 2i 0.274 0.887 0.711
O 2i 0.701 0.251 0.677
O 2i 0.680 0.750 0.751
O 2i 0.715 0.114 0.790
K has 6 or 7 O at 2.59–3.24 Å; Cr has 4 O at 1.65 Å; Ir has 4 O at 1.94–1.97 Å; Ir–Ir contacts of 2.42 Å.
Volume 18.43 Å³/atom. Energy +4.3 meV/atom.
By those neighbours, the K polyhedra share corners and edges with one another and form sheets; no two Cr share an anion; the Ir polyhedra share edges with one another and form chains. All the bonds between cations and anions together form a three-dimensional network.

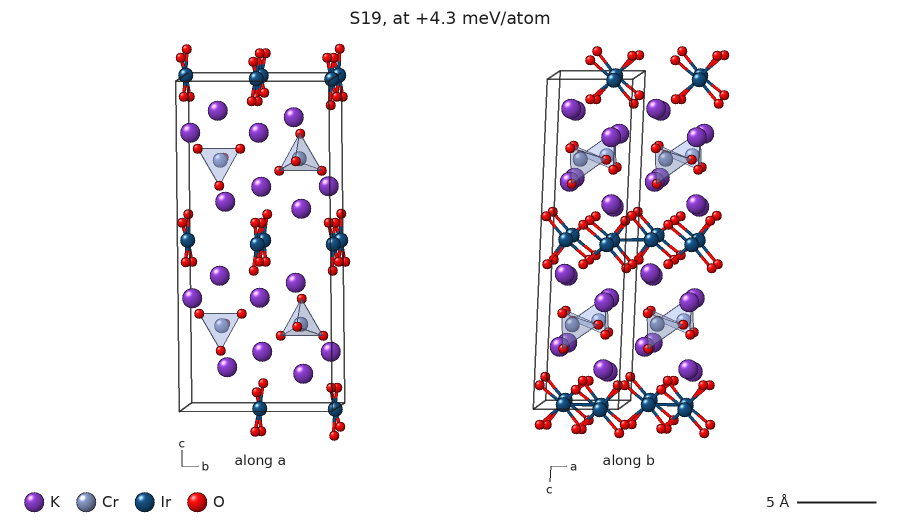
S19, at +4.3 meV/atom, seen along a (left) and along b (right), with its conventional cell outlined. Polyhedra are drawn round Cr, and the bonds of K are left out.

S20, with 30 atoms in the cell that was calculated:
C2; a 21.047, b 9.634, c 5.411, α 90.0, β 92.4, γ 90.0
K 4c 0.674 0.721 0.272
K 4c 0.592 0.497 0.748
K 4c 0.883 0.499 0.250
K 4c 0.825 0.771 0.702
Cr 4c 0.745 0.496 0.880
Ir 4c 0.501 0.239 0.224
Ir 4c 0.999 0.257 0.724
O 4c 0.928 0.740 0.995
O 4c 0.940 0.740 0.489
O 4c 0.793 0.855 0.221
O 4c 0.681 0.997 0.213
O 4c 0.560 0.753 0.008
O 4c 0.572 0.757 0.518
O 4c 0.746 0.496 0.186
O 4c 0.707 0.636 0.778
K has 6 or 7 O at 2.59–3.25 Å; Cr has 4 O at 1.65 Å; Ir has 4 O at 1.94–1.97 Å; Ir–Ir contacts of 2.42 Å.
Volume 18.27 Å³/atom. Energy +4.4 meV/atom.
By those neighbours, the K polyhedra share corners and edges with one another and form sheets; no two Cr share an anion; the Ir polyhedra share edges with one another and form chains. All the bonds between cations and anions together form a three-dimensional network.

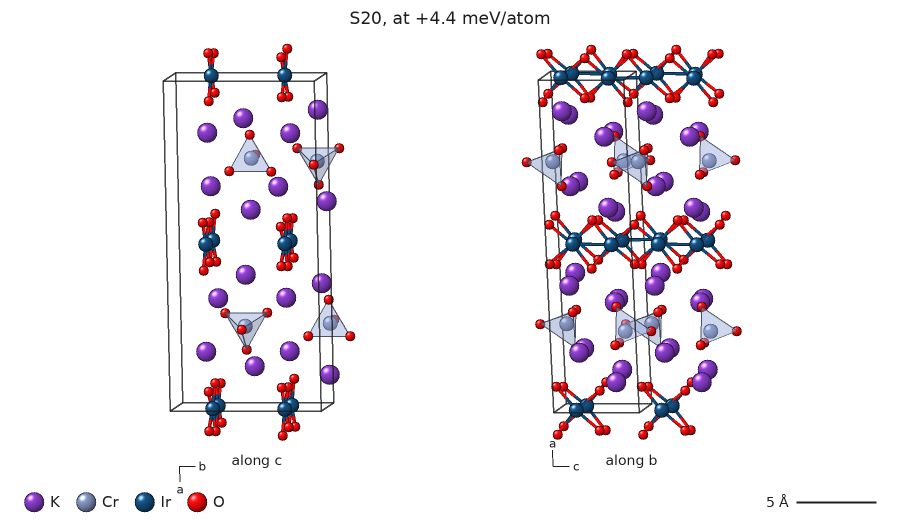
S20, at +4.4 meV/atom, seen along c (left) and along b (right), with its conventional cell outlined. Polyhedra are drawn round Cr, and the bonds of K are left out.

S21, with 30 atoms in the cell that was calculated:
P-1; a 5.437, b 8.962, c 11.372, α 70.5, β 89.7, γ 89.4
K 2i 0.759 0.410 0.966
K 2i 0.196 0.082 0.613
K 2i 0.233 0.061 0.110
K 2i 0.755 0.422 0.576
Cr 2i 0.335 0.255 0.813
Ir 2i 0.744 0.718 0.693
Ir 2i 0.298 0.714 0.694
O 2i 0.518 0.713 0.828
O 2i 0.019 0.720 0.802
O 2i 0.756 0.658 0.087
O 2i 0.768 0.653 0.329
O 2i 0.639 0.251 0.810
O 2i 0.022 0.718 0.583
O 2i 0.521 0.713 0.560
O 2i 0.240 0.069 0.861
K has 4 to 8 O at 2.63–3.13 Å; Cr has 4 O at 1.64–1.66 Å; Ir has 4 O at 1.94–1.96 Å; Ir–Ir contacts of 2.43 Å.
Volume 17.41 Å³/atom. Energy +4.4 meV/atom.

S22, with 60 atoms in the cell that was calculated:
Pm; a 5.407, b 9.748, c 21.055, α 90.0, β 96.8, γ 90.0
K 1b 0.932 0.500 0.136
K 2c 0.529 0.722 0.428
K 2c 0.365 0.778 0.076
K 1a 0.950 0.000 0.156
K 1a 0.043 0.000 0.367
K 1b 0.041 0.500 0.349
K 1b 0.678 0.500 0.637
K 2c 0.888 0.721 0.928
K 2c 0.185 0.779 0.577
K 1a 0.731 0.000 0.658
K 1a 0.315 0.000 0.867
K 1b 0.300 0.500 0.847
Cr 1b 0.982 0.500 0.501
Cr 1a 0.749 0.000 0.003
Cr 1b 0.500 0.500 0.001
Cr 1a 0.741 0.000 0.503
Ir 2c 0.949 0.750 0.252
Ir 2c 0.503 0.750 0.252
Ir 2c 0.757 0.748 0.754
Ir 2c 0.309 0.752 0.752
O 2c 0.692 0.760 0.179
O 2c 0.198 0.759 0.192
O 2c 0.254 0.741 0.312
O 2c 0.760 0.739 0.325
O 1b 0.676 0.500 0.501
O 1b 0.431 0.500 0.075
O 2c 0.864 0.862 0.041
O 1a 0.443 0.000 0.003
O 1a 0.600 0.000 0.429
O 2c 0.063 0.362 0.463
O 2c 0.505 0.757 0.679
O 2c 0.004 0.762 0.693
O 2c 0.063 0.744 0.813
O 2c 0.561 0.739 0.825
O 2c 0.386 0.638 0.963
O 1b 0.115 0.500 0.576
O 2c 0.666 0.861 0.542
O 1a 0.046 0.000 0.501
O 1a 0.817 0.000 0.929
O 1b 0.807 0.500 0.002
K has 6 or 7 O at 2.61–3.25 Å; Cr has 4 O at 1.65 Å; Ir has 4 O at 1.94–1.97 Å; Ir–Ir contacts of 2.41–2.42 Å.
Volume 18.37 Å³/atom. Energy +4.4 meV/atom.

S23, with 60 atoms in the cell that was calculated:
Pm; a 5.409, b 19.700, c 10.399, α 90.0, β 90.1, γ 90.0
K 2c 0.196 0.609 0.851
K 2c 0.752 0.858 0.150
K 1b 0.745 0.500 0.690
K 2c 0.213 0.749 0.311
K 1b 0.229 0.500 0.269
K 2c 0.763 0.639 0.149
K 2c 0.738 0.749 0.733
K 2c 0.222 0.111 0.851
K 1a 0.733 0.000 0.689
K 1a 0.260 0.000 0.265
Cr 1b 0.613 0.500 0.998
Cr 2c 0.343 0.748 0.002
Cr 1a 0.836 0.000 0.999
Ir 2c 0.256 0.624 0.502
Ir 2c 0.708 0.873 0.498
Ir 2c 0.702 0.626 0.498
Ir 2c 0.261 0.125 0.502
O 2c 0.473 0.630 0.354
O 2c 0.980 0.629 0.380
O 2c 0.246 0.680 0.078
O 2c 0.243 0.749 0.852
O 2c 0.485 0.620 0.647
O 2c 0.978 0.620 0.621
O 1b 0.308 0.500 0.999
O 2c 0.710 0.569 0.922
O 1b 0.714 0.500 0.148
O 2c 0.985 0.869 0.380
O 2c 0.478 0.869 0.354
O 2c 0.649 0.748 0.002
O 2c 0.247 0.817 0.079
O 2c 0.491 0.121 0.646
O 2c 0.984 0.121 0.621
O 2c 0.740 0.931 0.923
O 1a 0.142 0.000 0.998
O 1a 0.743 0.000 0.150
K has 6 or 7 O at 2.59–3.21 Å; Cr has 4 O at 1.65 Å; Ir has 4 O at 1.94–1.96 Å; Ir–Ir contacts of 2.42 Å.
Volume 18.47 Å³/atom. Energy +4.6 meV/atom.

S24, with 30 atoms in the cell that was calculated:
P21/m; a 5.405, b 9.798, c 10.474, α 90.0, β 93.3, γ 90.0
K 4f 0.774 0.029 0.352
K 2e 0.268 0.250 0.189
K 2e 0.227 0.750 0.230
Cr 2e 0.381 0.250 0.498
Ir 4f 0.224 0.502 0.998
O 4f 0.489 0.510 0.881
O 4f 0.020 0.009 0.146
O 4f 0.278 0.112 0.422
O 2e 0.313 0.750 0.500
O 2e 0.294 0.250 0.647
K has 6 or 7 O at 2.61–3.23 Å; Cr has 4 O at 1.65 Å; Ir has 4 O at 1.94–1.95 Å; Ir–Ir contacts of 2.42 Å.
Volume 18.46 Å³/atom. Energy +4.6 meV/atom.

S25, with 15 atoms in the cell that was calculated:
C2/m; a 12.229, b 3.128, c 11.506, α 90.0, β 111.6, γ 90.0
K 4i 0.863 0.000 0.457
K 4i 0.791 0.500 0.160
Cr 2a 0.000 0.000 0.000
Ir 4i 0.934 0.500 0.756
O 4i 0.962 0.000 0.152
O 4i 0.003 0.500 0.635
O 4i 0.674 0.500 0.320
O 4i 0.394 0.000 0.916
K has 6 or 7 O at 2.62–2.76 Å; Cr has 6 O at 1.97–2.04 Å; Ir has 6 O at 1.87–2.07 Å.
Volume 13.64 Å³/atom. Energy +4.6 meV/atom.

S26, with 60 atoms in the cell that was calculated:
Pc; a 10.401, b 5.410, c 19.692, α 90.0, β 90.1, γ 90.0
K 2a 0.856 0.984 0.111
K 2a 0.153 0.460 0.361
K 2a 0.693 0.523 0.002
K 2a 0.315 0.006 0.251
K 2a 0.272 0.997 0.001
K 2a 0.154 0.513 0.141
K 2a 0.737 0.484 0.252
K 2a 0.853 0.972 0.892
Cr 2a 0.002 0.392 0.000
Cr 2a 0.005 0.886 0.253
Ir 2a 0.507 0.026 0.125
Ir 2a 0.502 0.520 0.375
Ir 2a 0.502 0.473 0.127
Ir 2a 0.505 0.033 0.877
O 2a 0.358 0.243 0.130
O 2a 0.384 0.751 0.130
O 2a 0.082 0.984 0.185
O 2a 0.855 0.984 0.253
O 2a 0.651 0.256 0.121
O 2a 0.625 0.749 0.122
O 2a 0.002 0.086 0.001
O 2a 0.926 0.489 0.069
O 2a 0.624 0.755 0.881
O 2a 0.649 0.262 0.882
O 2a 0.925 0.488 0.932
O 2a 0.152 0.491 0.000
O 2a 0.358 0.749 0.371
O 2a 0.383 0.242 0.371
O 2a 0.006 0.581 0.252
O 2a 0.081 0.982 0.322
K has 6 or 7 O at 2.58–3.15 Å; Cr has 4 O at 1.65 Å; Ir has 4 O at 1.94–1.96 Å; Ir–Ir contacts of 2.42 Å.
Volume 18.47 Å³/atom. Energy +4.7 meV/atom.

S27, with 60 atoms in the cell that was calculated:
P1; a 9.058, b 10.897, c 10.985, α 99.3, β 100.7, γ 95.7
K 0.895 0.920 0.704
K 0.614 0.664 0.797
K 0.933 0.768 0.388
K 0.357 0.894 0.661
K 0.145 0.700 0.857
K 0.590 0.863 0.118
K 0.269 0.693 0.214
K 0.226 0.030 0.264
K 0.900 0.423 0.704
K 0.607 0.174 0.801
K 0.891 0.241 0.384
K 0.358 0.387 0.655
K 0.123 0.203 0.854
K 0.648 0.559 0.168
K 0.539 0.253 0.123
K 0.217 0.394 0.303
Cr 0.353 0.480 0.959
Cr 0.152 0.605 0.557
Cr 0.308 0.990 0.974
Cr 0.157 0.110 0.554
Ir 0.898 0.959 0.043
Ir 0.591 0.583 0.463
Ir 0.585 0.859 0.464
Ir 0.908 0.737 0.046
Ir 0.911 0.460 0.046
Ir 0.581 0.082 0.467
Ir 0.587 0.359 0.463
Ir 0.896 0.236 0.047
O 0.189 0.949 0.836
O 0.294 0.878 0.058
O 0.271 0.121 0.053
O 0.431 0.629 0.984
O 0.023 0.685 0.608
O 0.184 0.644 0.425
O 0.309 0.638 0.668
O 0.148 0.962 0.487
O 0.636 0.744 0.578
O 0.558 0.699 0.344
O 0.875 0.821 0.902
O 0.928 0.876 0.188
O 0.896 0.578 0.929
O 0.939 0.621 0.164
O 0.627 0.996 0.609
O 0.516 0.944 0.326
O 0.203 0.453 0.844
O 0.308 0.451 0.090
O 0.478 0.386 0.921
O 0.483 0.012 0.950
O 0.999 0.136 0.602
O 0.185 0.202 0.452
O 0.299 0.144 0.679
O 0.094 0.452 0.532
O 0.630 0.244 0.581
O 0.546 0.197 0.348
O 0.880 0.321 0.904
O 0.920 0.374 0.190
O 0.876 0.078 0.928
O 0.915 0.117 0.161
O 0.634 0.497 0.607
O 0.535 0.442 0.321
K has 5 to 8 O at 2.54–3.20 Å (uncounted ones from 3.10); Cr has 4 O at 1.64–1.67 Å; Ir has 4 O at 1.94–1.98 Å; Ir–Ir contacts of 2.43–2.44 Å.
Volume 17.37 Å³/atom. Energy +4.7 meV/atom.

S28, with 60 atoms in the cell that was calculated:
P2; a 5.410, b 9.649, c 21.075, α 90.0, β 92.7, γ 90.0
K 2e 0.775 0.525 0.176
K 2e 0.255 0.750 0.092
K 2e 0.749 0.250 0.408
K 2e 0.198 0.024 0.325
K 2e 0.773 0.975 0.175
K 2e 0.253 0.250 0.117
K 2e 0.223 0.475 0.325
K 2e 0.748 0.753 0.383
Cr 2e 0.375 0.751 0.246
Cr 2e 0.614 0.249 0.255
Ir 2e 0.224 0.510 0.499
Ir 2e 0.276 0.992 0.499
Ir 2e 0.776 0.008 0.001
Ir 2e 0.776 0.492 0.001
O 2e 0.493 0.993 0.428
O 2e 0.491 0.506 0.440
O 2e 0.019 0.491 0.072
O 2e 0.019 0.008 0.072
O 2e 0.276 0.610 0.208
O 2e 0.716 0.389 0.293
O 2e 0.309 0.249 0.254
O 2e 0.282 0.750 0.319
O 2e 0.509 0.004 0.060
O 2e 0.509 0.495 0.060
O 2e 0.988 0.994 0.440
O 2e 0.981 0.510 0.428
O 2e 0.274 0.891 0.207
O 2e 0.705 0.249 0.182
O 2e 0.681 0.751 0.247
O 2e 0.717 0.109 0.293
K has 6 or 7 O at 2.60–3.25 Å (uncounted ones from 3.32); Cr has 4 O at 1.65 Å; Ir has 4 O at 1.94–1.97 Å; Ir–Ir contacts of 2.42 Å.
Volume 18.32 Å³/atom. Energy +4.8 meV/atom.

S29, with 60 atoms in the cell that was calculated:
P-1; a 5.407, b 14.320, c 14.358, α 87.1, β 89.8, γ 89.3
K 2i 0.730 0.992 0.741
K 2i 0.781 0.809 0.340
K 2i 0.275 0.691 0.159
K 2i 0.738 0.720 0.969
K 2i 0.293 0.911 0.941
K 2i 0.785 0.494 0.240
K 2i 0.748 0.219 0.470
K 2i 0.230 0.411 0.440
Cr 2i 0.129 0.125 0.877
Cr 2i 0.376 0.626 0.375
Ir 2i 0.724 0.998 0.500
Ir 2i 0.223 0.502 0.000
Ir 2i 0.747 0.250 0.248
Ir 2i 0.805 0.750 0.748
O 2i 0.992 0.579 0.068
O 2i 0.499 0.566 0.054
O 2i 0.498 0.922 0.431
O 2i 0.004 0.935 0.444
O 2i 0.980 0.186 0.169
O 2i 0.473 0.192 0.186
O 2i 0.277 0.732 0.345
O 2i 0.228 0.050 0.801
O 2i 0.777 0.769 0.153
O 2i 0.177 0.875 0.123
O 2i 0.771 0.906 0.017
O 2i 0.037 0.680 0.673
O 2i 0.530 0.699 0.683
O 2i 0.682 0.626 0.376
O 2i 0.723 0.405 0.519
O 2i 0.716 0.450 0.700
K has 6 or 7 O at 2.59–3.20 Å; Cr has 4 O at 1.65 Å; Ir has 4 O at 1.94–1.97 Å; Ir–Ir contacts of 2.42 Å.
Volume 18.50 Å³/atom. Energy +4.9 meV/atom.

S30, with 60 atoms in the cell that was calculated:
Pm; a 5.410, b 9.690, c 20.924, α 90.0, β 90.1, γ 90.0
K 1a 0.246 0.000 0.869
K 2c 0.240 0.721 0.577
K 2c 0.790 0.275 0.926
K 1b 0.245 0.500 0.843
K 1a 0.744 0.000 0.630
K 1b 0.778 0.500 0.659
K 1b 0.223 0.500 0.371
K 2c 0.196 0.225 0.075
K 2c 0.746 0.778 0.424
K 1a 0.250 0.000 0.342
K 1b 0.740 0.500 0.132
K 1a 0.743 0.000 0.159
Cr 1b 0.648 0.500 0.506
Cr 1b 0.370 0.500 0.996
Cr 1a 0.616 0.000 0.005
Cr 1a 0.142 0.000 0.496
Ir 2c 0.289 0.759 0.750
Ir 2c 0.736 0.759 0.752
Ir 2c 0.249 0.261 0.249
Ir 2c 0.696 0.260 0.251
O 2c 0.507 0.759 0.824
O 2c 0.015 0.758 0.811
O 2c 0.011 0.755 0.691
O 2c 0.518 0.757 0.678
O 2c 0.745 0.640 0.543
O 1a 0.719 0.000 0.931
O 2c 0.273 0.361 0.958
O 1b 0.675 0.500 0.997
O 1a 0.240 0.000 0.570
O 1b 0.343 0.500 0.505
O 2c 0.467 0.261 0.323
O 2c 0.975 0.258 0.310
O 2c 0.971 0.257 0.190
O 2c 0.478 0.259 0.178
O 2c 0.714 0.140 0.043
O 1b 0.746 0.500 0.431
O 2c 0.237 0.860 0.458
O 1a 0.837 0.000 0.496
O 1b 0.267 0.500 0.070
O 1a 0.311 0.000 0.004
K has 6 or 7 O at 2.61–3.14 Å; Cr has 4 O at 1.65 Å; Ir has 4 O at 1.94–1.97 Å; Ir–Ir contacts of 2.42 Å.
Volume 18.28 Å³/atom. Energy +4.9 meV/atom.

The lowest state's formation energy from the elements is -1.454 eV per atom. It lies at +83.8 meV/atom against the lowest mixture of the competing phases that were tried. At 0 K in this potential, K4CrIr2O8 is unstable against decomposition into K2CrO4, K3Ir2O6 and Ir. In this potential, at 100, 200, 300, 450, 600, 750 and 900 K K4CrIr2O8 is unstable, and would split into Ir, K2CrO4 and K3Ir2O6.
